# The electronic properties of each polymorph of Cs16ScGaFeCoH28

The nominal charges in Cs16ScGaFeCoH28 are Cs +1, Sc +3, Ga +3, Fe +3, Co +3 and H -1. A search with a learned interatomic potential found its low states, of which a few were chosen to stand for the rest. The states were relaxed in DFT (VASP 6.6.1, r²SCAN+rVV10, PAW, a cutoff of 600 eV, no spin-orbit coupling and no U), keeping their symmetry. They were picked by the potential's energies, as the lowest states of the close polymorphs and of some unlike ones, with samples of the orderings, so some low states are left out. The relaxations used a coarser k-mesh than the final energies and bands. Spins started parallel, so other magnetic orders weren't tried here. A structure is given by its space group, its conventional cell in Å and degrees, and one atom of each site, with its Wyckoff position and fractional coordinates. Wave vectors and meshes refer to the primitive cell that was calculated, which isn't always the one printed. An atom's neighbours are those within 1.2 times the distance of its nearest, with each distance scaled by the two atoms' covalent radii, and any within the sum of those radii.

The states, with their space group (at a looser tolerance than in the listed structures), their energy in meV per atom above the lowest in DFT and in the learned potential, their volume in Å³/atom, and their r²SCAN+rVV10 gap in eV:
F1-1 (one ordering of polymorph F1), P1: 0.0, 0.0, 22.52, 1.26, spin-polarised
F2-1 (one ordering of polymorph F2), P1: +1.2, +0.8, 23.48, 1.49, spin-polarised
F2-2 (an ordering of polymorph F2), P1: +1.4, +1.0, 23.35, 1.52, spin-polarised
F1-2 (an ordering of polymorph F1), P1: +1.4, +1.9, 22.51, 1.46, spin-polarised
S45 (an ordered state, assigned to no polymorph), P1: +2.4, +3.6, 22.75, 1.49, spin-polarised
S60 (an ordered state, assigned to no polymorph), P1: +3.2, +4.3, 22.73, 1.50, spin-polarised
S57 (an ordered state), P1: +3.5, +4.1, 22.78, 1.49, spin-polarised
S44 (an ordered state, assigned to no polymorph), P1: +3.7, +3.6, 22.88, 1.41, spin-polarised
S47 (an ordered state), P1: +3.7, +3.7, 22.66, 0.90, spin-polarised
F3-1 (one ordering of polymorph F3), P1: +3.9, +1.8, 22.35, 1.06, spin-polarised
F3-2 (an ordering of polymorph F3), P1: +4.2, +2.0, 21.87, 1.19, spin-polarised
S217 (an ordered state), P1: +5.0, +7.7, 21.81, 1.47, spin-polarised
S34 (an ordered state), P1: +6.1, +2.7, 23.17, 1.19, spin-polarised
S29 (an ordered state), P1: +6.5, +2.4, 23.23, 1.13, spin-polarised
S284-b (an ordered state of polymorph S284), P1: +6.9, +6.2, 21.94, 1.30, spin-polarised
S67 (an ordered state), P1: +6.9, +4.5, 23.22, 1.29, spin-polarised
S284-a (an ordered state of polymorph S284), P1: +7.1, +6.3, 21.56, 1.39, spin-polarised
S46 (an ordered state), P1: +7.9, +3.7, 22.93, 1.28, spin-polarised
S188 (an ordered state, assigned to no polymorph), P1: +7.9, +7.1, 23.80, 1.46, spin-polarised
S52 (an ordered state of polymorph S29), P1: +8.0, +3.9, 23.33, 1.14, spin-polarised
F3-4 (an ordering of polymorph F3), P1: +8.5, +5.6, 22.69, 1.05, spin-polarised
S332 (an ordered state, assigned to no polymorph), P1: +9.9, +9.2, 23.56, 1.47, spin-polarised
S254 (an ordered state of polymorph S199), P1: +9.9, +8.1, 23.17, 1.39, spin-polarised
S508 (an ordered state), P1: +10.7, +11.2, 21.43, 1.14, spin-polarised
S558 (an ordered state), P1: +13.7, +12.2, 22.87, 1.00, spin-polarised
S583 (an ordered state), P1: +13.8, +12.6, 22.87, 1.09, spin-polarised
S733 (an ordered state), P1: +16.9, +15.5, 22.72, 0.92, spin-polarised
S1347 (an ordered state), P1: +32.5, +33.3, 23.07, 1.36, spin-polarised
F1-SQS (a special quasirandom structure of polymorph F1), P1: +56.3, +56.7, 22.52, 0.38, spin-polarised
A state whose name ends in a letter was picked for DFT after the first search, and isn't in the final list of states.

The polymorphs in DFT, with the static energy of the lowest state calculated for each, in meV per atom above the lowest of all and then against the competing mixture:
F1: 0.0, +22.0
F2: +1.2, +23.2
S57: +3.5, +25.5
S47: +3.7, +25.7
F3: +3.9, +26.0
S217: +5.0, +27.1
S34: +6.1, +28.2
S29: +6.5, +28.6
S284: +6.9, +28.9
S67: +6.9, +29.0
S46: +7.9, +29.9
S199: +9.9, +32.0
S508: +10.7, +32.7
S558: +13.7, +35.8
S583: +13.8, +35.9
S733: +16.9, +38.9
S1347: +32.5, +54.6
Of the potential's leading polymorphs, S50 has no DFT result.
In static DFT Cs16ScGaFeCoH28 lies 22.0 meV/atom above CsGaH4, Cs3CoH6, CsH, Fe, ScH3 and Cs5Fe2H15, which are DFT's lowest mixture of the solids that the potential put in a mixture at any temperature. With the potential's free energies shifted by DFT, the lowest polymorph with DFT and its free energy above the products in meV per atom are F2 at +22.4 at 100 K, F2 at +30.8 at 300 K, F2 at +46.2 at 450 K, F2 at +65.4 at 600 K and F2 at +115.9 at 900 K. On that basis, at 100 K Cs16ScGaFeCoH28 is unstable, and would split into Cs3CoH6, CsGaH4, CsH, Fe, ScH3 and H2 gas; at 300 K it is unstable, and would split into Cs3CoH6, Cs8Ga5H15, CsH, Fe8Co, ScH3 and H2 gas; at 450 and 600 K it is unstable, and would split into Cs8Ga5H15, CsH, GaFe3, GaFeCo2, ScH2 and H2 gas; at 900 K it is unstable, and would split into Cs, Fe8Co, GaFeCo2, Sc3Ga5Co, ScH2 and H2 gas.
The gases considered don't include Cs vapour, so the hot values may put the products too high, and the crystal too stable.

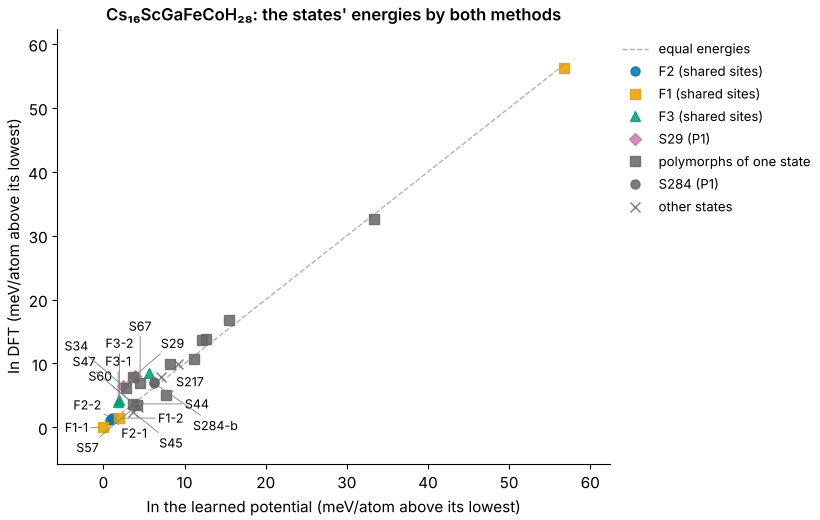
The static energies of the 29 states relaxed in r²SCAN+rVV10 against the learned potential's, by polymorph. Both put F1-1 lowest. After a common shift the two differ by 1.7 meV/atom, as a root mean square.

## Each polymorph's properties

Each polymorph has its own properties, averaged over its own orderings and no others. An ordering's share is the potential's, for all the orderings that it stands for, times the Boltzmann factor of what DFT changes in the energy of its cell. Where one ordering's DFT energy is rough, its polymorph keeps the potential's shares, and DFT moves no weight. An error of 1 meV per atom in a large cell is several kT, so DFT's shares can fall on one ordering by chance, and the average under the potential's own shares follows in brackets. The spread is that over the orderings. The polymorphs' properties are for static structures, with no thermal expansion and no shift of the gap by vibrations.

Polymorph F1 at 100 K: F1-1 100%. That is 1.0 effective orderings, and DFT moved under 0.05% of the weight.
volume: 22.52 Å³/atom, spread 0.00 (22.52)
r²SCAN+rVV10 gap: 1.259 eV, spread 0.004 (1.259)
r²SCAN+rVV10 direct gap: 1.261 eV, spread 0.004 (1.261)
net moment: 0.021 μB/atom
mean inverse hole mass: 0.01 per electron mass, spread 0.00 (0.01)
mean inverse electron mass: 0.33 per electron mass, spread 0.00 (0.33)

Polymorph F1 at 200 K: F1-1 98%, F1-2 1.7%. That is 1.0 effective orderings, and DFT moved 1.2% of the weight.
volume: 22.52 Å³/atom, spread 0.00 (22.52)
r²SCAN+rVV10 gap: 1.262 eV, spread 0.026 (1.260)
r²SCAN+rVV10 direct gap: 1.264 eV, spread 0.026 (1.262)
net moment: 0.021 μB/atom
mean inverse hole mass: 0.01 per electron mass, spread 0.00 (0.01)
mean inverse electron mass: 0.32 per electron mass, spread 0.03 (0.33)

Polymorph F1 at 300 K: F1-1 94%, F1-2 6.3%. That is 1.1 effective orderings, and DFT moved 3.4% of the weight.
volume: 22.52 Å³/atom, spread 0.00 (22.52)
r²SCAN+rVV10 gap: 1.272 eV, spread 0.050 (1.265)
r²SCAN+rVV10 direct gap: 1.274 eV, spread 0.050 (1.267)
net moment: 0.021 μB/atom
mean inverse hole mass: 0.01 per electron mass, spread 0.00 (0.01)
mean inverse electron mass: 0.31 per electron mass, spread 0.06 (0.32)

Polymorph F1 at 450 K: F1-1 86%, F1-2 14%. That is 1.3 effective orderings, and DFT moved 5.3% of the weight.
volume: 22.52 Å³/atom, spread 0.00 (22.52)
r²SCAN+rVV10 gap: 1.288 eV, spread 0.071 (1.277)
r²SCAN+rVV10 direct gap: 1.290 eV, spread 0.071 (1.279)
net moment: 0.021 μB/atom
mean inverse hole mass: 0.01 per electron mass, spread 0.00 (0.01)
mean inverse electron mass: 0.29 per electron mass, spread 0.09 (0.31)

Polymorph F1 at 600 K: F1-1 79%, F1-2 21%. That is 1.5 effective orderings, and DFT moved 5.8% of the weight.
volume: 22.52 Å³/atom, spread 0.00 (22.52)
r²SCAN+rVV10 gap: 1.301 eV, spread 0.083 (1.289)
r²SCAN+rVV10 direct gap: 1.303 eV, spread 0.082 (1.291)
net moment: 0.021 μB/atom
mean inverse hole mass: 0.01 per electron mass, spread 0.00 (0.01)
mean inverse electron mass: 0.28 per electron mass, spread 0.10 (0.29)

Polymorph F1 at 750 K: F1-1 75%, F1-2 25%. That is 1.6 effective orderings, and DFT moved 5.6% of the weight.
volume: 22.51 Å³/atom, spread 0.00 (22.52)
r²SCAN+rVV10 gap: 1.311 eV, spread 0.089 (1.300)
r²SCAN+rVV10 direct gap: 1.312 eV, spread 0.089 (1.301)
net moment: 0.021 μB/atom
mean inverse hole mass: 0.01 per electron mass, spread 0.00 (0.01)
mean inverse electron mass: 0.27 per electron mass, spread 0.11 (0.28)

Polymorph F1 at 900 K: F1-1 71%, F1-2 29%. That is 1.7 effective orderings, and DFT moved 5.1% of the weight.
volume: 22.51 Å³/atom, spread 0.00 (22.51)
r²SCAN+rVV10 gap: 1.318 eV, spread 0.093 (1.308)
r²SCAN+rVV10 direct gap: 1.320 eV, spread 0.092 (1.309)
net moment: 0.021 μB/atom
mean inverse hole mass: 0.01 per electron mass, spread 0.00 (0.01)
mean inverse electron mass: 0.26 per electron mass, spread 0.11 (0.27)

Polymorph F1 at 1050 K: F1-1 68%, F1-2 32%. That is 1.8 effective orderings, and DFT moved 4.7% of the weight.
volume: 22.51 Å³/atom, spread 0.00 (22.51)
r²SCAN+rVV10 gap: 1.324 eV, spread 0.095 (1.314)
r²SCAN+rVV10 direct gap: 1.325 eV, spread 0.095 (1.316)
net moment: 0.021 μB/atom
mean inverse hole mass: 0.01 per electron mass, spread 0.00 (0.01)
mean inverse electron mass: 0.25 per electron mass, spread 0.12 (0.26)

Polymorph F1 at 1200 K: F1-1 66%, F1-2 34%. That is 1.8 effective orderings, and DFT moved 4.3% of the weight.
volume: 22.51 Å³/atom, spread 0.00 (22.51)
r²SCAN+rVV10 gap: 1.328 eV, spread 0.097 (1.319)
r²SCAN+rVV10 direct gap: 1.330 eV, spread 0.096 (1.321)
net moment: 0.021 μB/atom
mean inverse hole mass: 0.01 per electron mass, spread 0.00 (0.01)
mean inverse electron mass: 0.24 per electron mass, spread 0.12 (0.26)

Polymorph F1 at 1500 K: F1-1 63%, F1-2 37%. That is 1.9 effective orderings, and DFT moved 3.6% of the weight.
volume: 22.51 Å³/atom, spread 0.00 (22.51)
r²SCAN+rVV10 gap: 1.335 eV, spread 0.099 (1.328)
r²SCAN+rVV10 direct gap: 1.337 eV, spread 0.098 (1.329)
net moment: 0.021 μB/atom
mean inverse hole mass: 0.01 per electron mass, spread 0.00 (0.01)
mean inverse electron mass: 0.24 per electron mass, spread 0.12 (0.25)

Polymorph F1 at 1800 K: F1-1 60%, F1-2 40%. That is 1.9 effective orderings, and DFT moved 3.1% of the weight.
volume: 22.51 Å³/atom, spread 0.00 (22.51)
r²SCAN+rVV10 gap: 1.340 eV, spread 0.100 (1.334)
r²SCAN+rVV10 direct gap: 1.342 eV, spread 0.100 (1.335)
net moment: 0.021 μB/atom
mean inverse hole mass: 0.01 per electron mass, spread 0.00 (0.01)
mean inverse electron mass: 0.23 per electron mass, spread 0.12 (0.24)

Polymorph F2 at 100 K: F2-1 85%, F2-2 15%. That is 1.3 effective orderings, and DFT moved 0.1% of the weight.
volume: 23.46 Å³/atom, spread 0.05 (23.46)
r²SCAN+rVV10 gap: 1.498 eV, spread 0.011 (1.498)
r²SCAN+rVV10 direct gap: 1.498 eV, spread 0.011 (1.498)
net moment: 0.021 μB/atom
mean inverse hole mass: 0.02 per electron mass, spread 0.00 (0.02)
mean inverse electron mass: 0.06 per electron mass, spread 0.01 (0.06)

Polymorph F2 at 200 K: F2-1 71%, F2-2 29%. That is 1.7 effective orderings, and DFT moved under 0.05% of the weight.
volume: 23.44 Å³/atom, spread 0.06 (23.44)
r²SCAN+rVV10 gap: 1.502 eV, spread 0.014 (1.502)
r²SCAN+rVV10 direct gap: 1.503 eV, spread 0.014 (1.503)
net moment: 0.021 μB/atom
mean inverse hole mass: 0.02 per electron mass, spread 0.00 (0.02)
mean inverse electron mass: 0.05 per electron mass, spread 0.01 (0.05)

Polymorph F2 at 300 K: F2-1 64%, F2-2 36%. That is 1.9 effective orderings, and DFT moved under 0.05% of the weight.
volume: 23.43 Å³/atom, spread 0.06 (23.43)
r²SCAN+rVV10 gap: 1.504 eV, spread 0.015 (1.504)
r²SCAN+rVV10 direct gap: 1.505 eV, spread 0.015 (1.505)
net moment: 0.021 μB/atom
mean inverse hole mass: 0.02 per electron mass, spread 0.00 (0.02)
mean inverse electron mass: 0.05 per electron mass, spread 0.01 (0.05)

Polymorph F2 at 450 K: F2-1 60%, F2-2 40%. That is 1.9 effective orderings, and DFT moved under 0.05% of the weight.
volume: 23.43 Å³/atom, spread 0.07 (23.43)
r²SCAN+rVV10 gap: 1.506 eV, spread 0.015 (1.506)
r²SCAN+rVV10 direct gap: 1.506 eV, spread 0.015 (1.506)
net moment: 0.021 μB/atom
mean inverse hole mass: 0.02 per electron mass, spread 0.00 (0.02)
mean inverse electron mass: 0.05 per electron mass, spread 0.01 (0.05)

Polymorph F2 at 600 K: F2-1 57%, F2-2 43%. That is 2.0 effective orderings, and DFT moved under 0.05% of the weight.
volume: 23.42 Å³/atom, spread 0.07 (23.42)
r²SCAN+rVV10 gap: 1.506 eV, spread 0.015 (1.506)
r²SCAN+rVV10 direct gap: 1.507 eV, spread 0.015 (1.507)
net moment: 0.021 μB/atom
mean inverse hole mass: 0.02 per electron mass, spread 0.00 (0.02)
mean inverse electron mass: 0.05 per electron mass, spread 0.01 (0.05)

Polymorph F2 at 750 K: F2-1 56%, F2-2 44%. That is 2.0 effective orderings, and DFT moved under 0.05% of the weight.
volume: 23.42 Å³/atom, spread 0.07 (23.42)
r²SCAN+rVV10 gap: 1.507 eV, spread 0.015 (1.507)
r²SCAN+rVV10 direct gap: 1.507 eV, spread 0.015 (1.507)
net moment: 0.021 μB/atom
mean inverse hole mass: 0.02 per electron mass, spread 0.00 (0.02)
mean inverse electron mass: 0.05 per electron mass, spread 0.01 (0.05)

Polymorph F2 at 900 K: F2-1 55%, F2-2 45%. That is 2.0 effective orderings, and DFT moved under 0.05% of the weight.
volume: 23.42 Å³/atom, spread 0.07 (23.42)
r²SCAN+rVV10 gap: 1.507 eV, spread 0.015 (1.507)
r²SCAN+rVV10 direct gap: 1.507 eV, spread 0.015 (1.507)
net moment: 0.021 μB/atom
mean inverse hole mass: 0.02 per electron mass, spread 0.00 (0.02)
mean inverse electron mass: 0.05 per electron mass, spread 0.01 (0.05)

Polymorph F2 at 1050 K: F2-1 54%, F2-2 46%. That is 2.0 effective orderings, and DFT moved under 0.05% of the weight.
volume: 23.42 Å³/atom, spread 0.07 (23.42)
r²SCAN+rVV10 gap: 1.508 eV, spread 0.015 (1.508)
r²SCAN+rVV10 direct gap: 1.508 eV, spread 0.015 (1.508)
net moment: 0.021 μB/atom
mean inverse hole mass: 0.02 per electron mass, spread 0.00 (0.02)
mean inverse electron mass: 0.05 per electron mass, spread 0.01 (0.05)

Polymorph F2 at 1200 K: F2-1 54%, F2-2 46%. That is 2.0 effective orderings, and DFT moved under 0.05% of the weight.
volume: 23.42 Å³/atom, spread 0.07 (23.42)
r²SCAN+rVV10 gap: 1.508 eV, spread 0.015 (1.508)
r²SCAN+rVV10 direct gap: 1.508 eV, spread 0.015 (1.508)
net moment: 0.021 μB/atom
mean inverse hole mass: 0.02 per electron mass, spread 0.00 (0.02)
mean inverse electron mass: 0.05 per electron mass, spread 0.01 (0.05)

Polymorph F2 at 1500 K: F2-1 53%, F2-2 47%. That is 2.0 effective orderings, and DFT moved under 0.05% of the weight.
volume: 23.42 Å³/atom, spread 0.07 (23.42)
r²SCAN+rVV10 gap: 1.508 eV, spread 0.015 (1.508)
r²SCAN+rVV10 direct gap: 1.508 eV, spread 0.015 (1.508)
net moment: 0.021 μB/atom
mean inverse hole mass: 0.02 per electron mass, spread 0.00 (0.02)
mean inverse electron mass: 0.05 per electron mass, spread 0.01 (0.05)

Polymorph F2 at 1800 K: F2-1 52%, F2-2 48%. That is 2.0 effective orderings, and DFT moved under 0.05% of the weight.
volume: 23.42 Å³/atom, spread 0.07 (23.42)
r²SCAN+rVV10 gap: 1.508 eV, spread 0.015 (1.508)
r²SCAN+rVV10 direct gap: 1.508 eV, spread 0.015 (1.508)
net moment: 0.021 μB/atom
mean inverse hole mass: 0.02 per electron mass, spread 0.00 (0.02)
mean inverse electron mass: 0.05 per electron mass, spread 0.01 (0.05)

Polymorph S57, which is taken as one ordered structure:
volume: 22.78 Å³/atom
r²SCAN+rVV10 gap: 1.494 eV
r²SCAN+rVV10 direct gap: 1.498 eV
net moment: 0.021 μB/atom
mean inverse hole mass: 0.01 per electron mass
mean inverse electron mass: 0.08 per electron mass

Polymorph S47, which is taken as one ordered structure:
volume: 22.66 Å³/atom
r²SCAN+rVV10 gap: 0.902 eV
r²SCAN+rVV10 direct gap: 0.973 eV
net moment: 0.021 μB/atom
mean inverse hole mass: 0.07 per electron mass
mean inverse electron mass: 0.43 per electron mass

Polymorph F3 at 100 K: F3-1 85%, F3-2 15%. That is 1.4 effective orderings, and DFT moved 14% of the weight.
volume: 22.27 Å³/atom, spread 0.17 (22.20)
r²SCAN+rVV10 gap: 1.082 eV, spread 0.048 (1.101)
r²SCAN+rVV10 direct gap: 1.084 eV, spread 0.051 (1.105)
net moment: 0.021 μB/atom
mean inverse hole mass: 0.01 per electron mass, spread 0.00 (0.02)
mean inverse electron mass: 0.26 per electron mass, spread 0.00 (0.26)

Polymorph F3 at 200 K: F3-1 70%, F3-2 30%. That is 1.7 effective orderings, and DFT moved 10% of the weight.
volume: 22.20 Å³/atom, spread 0.22 (22.16)
r²SCAN+rVV10 gap: 1.101 eV, spread 0.060 (1.114)
r²SCAN+rVV10 direct gap: 1.105 eV, spread 0.065 (1.118)
net moment: 0.021 μB/atom
mean inverse hole mass: 0.02 per electron mass, spread 0.01 (0.02)
mean inverse electron mass: 0.26 per electron mass, spread 0.01 (0.26)

Polymorph F3 at 300 K: F3-1 64%, F3-2 36%. That is 1.9 effective orderings, and DFT moved 6.8% of the weight.
volume: 22.17 Å³/atom, spread 0.23 (22.14)
r²SCAN+rVV10 gap: 1.109 eV, spread 0.063 (1.118)
r²SCAN+rVV10 direct gap: 1.113 eV, spread 0.068 (1.123)
net moment: 0.021 μB/atom
mean inverse hole mass: 0.02 per electron mass, spread 0.01 (0.02)
mean inverse electron mass: 0.26 per electron mass, spread 0.01 (0.26)

Polymorph F3 at 450 K: F3-1 59%, F3-2 40%. That is 2.0 effective orderings, and DFT moved 5.2% of the weight.
volume: 22.16 Å³/atom, spread 0.24 (22.14)
r²SCAN+rVV10 gap: 1.115 eV, spread 0.065 (1.120)
r²SCAN+rVV10 direct gap: 1.119 eV, spread 0.069 (1.125)
net moment: 0.021 μB/atom
mean inverse hole mass: 0.02 per electron mass, spread 0.01 (0.02)
mean inverse electron mass: 0.26 per electron mass, spread 0.01 (0.25)

Polymorph F3 at 600 K: F3-1 55%, F3-2 42%, F3-4 3.1%. That is 2.1 effective orderings, and DFT moved 4.8% of the weight.
volume: 22.16 Å³/atom, spread 0.25 (22.16)
r²SCAN+rVV10 gap: 1.116 eV, spread 0.065 (1.119)
r²SCAN+rVV10 direct gap: 1.121 eV, spread 0.070 (1.124)
net moment: 0.021 μB/atom
mean inverse hole mass: 0.02 per electron mass, spread 0.01 (0.02)
mean inverse electron mass: 0.25 per electron mass, spread 0.02 (0.25)

Polymorph F3 at 750 K: F3-1 52%, F3-2 41%, F3-4 6.8%. That is 2.2 effective orderings, and DFT moved 4.8% of the weight.
volume: 22.17 Å³/atom, spread 0.27 (22.18)
r²SCAN+rVV10 gap: 1.116 eV, spread 0.065 (1.116)
r²SCAN+rVV10 direct gap: 1.120 eV, spread 0.070 (1.121)
net moment: 0.021 μB/atom
mean inverse hole mass: 0.02 per electron mass, spread 0.01 (0.02)
mean inverse electron mass: 0.25 per electron mass, spread 0.03 (0.24)

Polymorph F3 at 900 K: F3-1 49%, F3-2 40%, F3-4 11%. That is 2.4 effective orderings, and DFT moved 5.0% of the weight.
volume: 22.19 Å³/atom, spread 0.29 (22.21)
r²SCAN+rVV10 gap: 1.114 eV, spread 0.065 (1.113)
r²SCAN+rVV10 direct gap: 1.119 eV, spread 0.070 (1.118)
net moment: 0.021 μB/atom
mean inverse hole mass: 0.02 per electron mass, spread 0.01 (0.02)
mean inverse electron mass: 0.24 per electron mass, spread 0.04 (0.24)

Polymorph F3 at 1050 K: F3-1 46%, F3-2 39%, F3-4 16%. That is 2.6 effective orderings, and DFT moved 5.5% of the weight.
volume: 22.22 Å³/atom, spread 0.30 (22.24)
r²SCAN+rVV10 gap: 1.111 eV, spread 0.065 (1.110)
r²SCAN+rVV10 direct gap: 1.116 eV, spread 0.070 (1.114)
net moment: 0.021 μB/atom
mean inverse hole mass: 0.02 per electron mass, spread 0.01 (0.02)
mean inverse electron mass: 0.24 per electron mass, spread 0.04 (0.23)

Polymorph F3 at 1200 K: F3-1 43%, F3-2 37%, F3-4 20%. That is 2.8 effective orderings, and DFT moved 5.6% of the weight.
volume: 22.24 Å³/atom, spread 0.31 (22.26)
r²SCAN+rVV10 gap: 1.109 eV, spread 0.065 (1.107)
r²SCAN+rVV10 direct gap: 1.113 eV, spread 0.069 (1.111)
net moment: 0.021 μB/atom
mean inverse hole mass: 0.02 per electron mass, spread 0.01 (0.02)
mean inverse electron mass: 0.23 per electron mass, spread 0.05 (0.23)

Polymorph F3 at 1500 K: F3-1 38%, F3-2 34%, F3-4 28%. That is 3.0 effective orderings, and DFT moved 5.4% of the weight.
volume: 22.28 Å³/atom, spread 0.33 (22.30)
r²SCAN+rVV10 gap: 1.105 eV, spread 0.064 (1.102)
r²SCAN+rVV10 direct gap: 1.109 eV, spread 0.068 (1.106)
net moment: 0.021 μB/atom
mean inverse hole mass: 0.02 per electron mass, spread 0.01 (0.02)
mean inverse electron mass: 0.22 per electron mass, spread 0.05 (0.22)

Polymorph F3 at 1800 K: F3-1 35%, F3-4 33%, F3-2 32%. That is 3.0 effective orderings, and DFT moved 4.9% of the weight.
volume: 22.31 Å³/atom, spread 0.33 (22.33)
r²SCAN+rVV10 gap: 1.101 eV, spread 0.063 (1.098)
r²SCAN+rVV10 direct gap: 1.105 eV, spread 0.067 (1.103)
net moment: 0.021 μB/atom
mean inverse hole mass: 0.02 per electron mass, spread 0.01 (0.02)
mean inverse electron mass: 0.22 per electron mass, spread 0.06 (0.21)

Polymorph S217, which is taken as one ordered structure:
volume: 21.81 Å³/atom
r²SCAN+rVV10 gap: 1.467 eV
r²SCAN+rVV10 direct gap: 1.472 eV
net moment: 0.021 μB/atom
mean inverse hole mass: 0.03 per electron mass
mean inverse electron mass: 0.12 per electron mass

Polymorph S34, which is taken as one ordered structure:
volume: 23.17 Å³/atom
r²SCAN+rVV10 gap: 1.193 eV
r²SCAN+rVV10 direct gap: 1.210 eV
net moment: 0.021 μB/atom
mean inverse hole mass: 0.04 per electron mass
mean inverse electron mass: 0.54 per electron mass

Polymorph S29 at 100 K, from its state S29 alone, its lowest in free energy:
volume: 23.23 Å³/atom
r²SCAN+rVV10 gap: 1.131 eV
r²SCAN+rVV10 direct gap: 1.139 eV
net moment: 0.021 μB/atom
mean inverse hole mass: 0.02 per electron mass
mean inverse electron mass: 0.65 per electron mass

Polymorph S29 at 200 K, from its state S29 alone, its lowest in free energy:
volume: 23.23 Å³/atom
r²SCAN+rVV10 gap: 1.131 eV
r²SCAN+rVV10 direct gap: 1.139 eV
net moment: 0.021 μB/atom
mean inverse hole mass: 0.02 per electron mass
mean inverse electron mass: 0.65 per electron mass

Polymorph S29 at 300 K, from its state S29 alone, its lowest in free energy:
volume: 23.23 Å³/atom
r²SCAN+rVV10 gap: 1.131 eV
r²SCAN+rVV10 direct gap: 1.139 eV
net moment: 0.021 μB/atom
mean inverse hole mass: 0.02 per electron mass
mean inverse electron mass: 0.65 per electron mass

Polymorph S29 at 450 K, from its state S52 alone, its lowest in free energy:
volume: 23.33 Å³/atom
r²SCAN+rVV10 gap: 1.145 eV
r²SCAN+rVV10 direct gap: 1.153 eV
net moment: 0.021 μB/atom
mean inverse hole mass: 0.06 per electron mass
mean inverse electron mass: 0.68 per electron mass

Polymorph S29 at 600 K, from its state S52 alone, its lowest in free energy:
volume: 23.33 Å³/atom
r²SCAN+rVV10 gap: 1.145 eV
r²SCAN+rVV10 direct gap: 1.153 eV
net moment: 0.021 μB/atom
mean inverse hole mass: 0.06 per electron mass
mean inverse electron mass: 0.68 per electron mass

Polymorph S29 at 750 K, from its state S52 alone, its lowest in free energy:
volume: 23.33 Å³/atom
r²SCAN+rVV10 gap: 1.145 eV
r²SCAN+rVV10 direct gap: 1.153 eV
net moment: 0.021 μB/atom
mean inverse hole mass: 0.06 per electron mass
mean inverse electron mass: 0.68 per electron mass

Polymorph S29 at 900 K, from its state S52 alone, its lowest in free energy:
volume: 23.33 Å³/atom
r²SCAN+rVV10 gap: 1.145 eV
r²SCAN+rVV10 direct gap: 1.153 eV
net moment: 0.021 μB/atom
mean inverse hole mass: 0.06 per electron mass
mean inverse electron mass: 0.68 per electron mass

Polymorph S29 at 1050 K, from its state S52 alone, its lowest in free energy:
volume: 23.33 Å³/atom
r²SCAN+rVV10 gap: 1.145 eV
r²SCAN+rVV10 direct gap: 1.153 eV
net moment: 0.021 μB/atom
mean inverse hole mass: 0.06 per electron mass
mean inverse electron mass: 0.68 per electron mass

Polymorph S29 at 1200 K, from its state S52 alone, its lowest in free energy:
volume: 23.33 Å³/atom
r²SCAN+rVV10 gap: 1.145 eV
r²SCAN+rVV10 direct gap: 1.153 eV
net moment: 0.021 μB/atom
mean inverse hole mass: 0.06 per electron mass
mean inverse electron mass: 0.68 per electron mass

Polymorph S29 at 1500 K, from its state S52 alone, its lowest in free energy:
volume: 23.33 Å³/atom
r²SCAN+rVV10 gap: 1.145 eV
r²SCAN+rVV10 direct gap: 1.153 eV
net moment: 0.021 μB/atom
mean inverse hole mass: 0.06 per electron mass
mean inverse electron mass: 0.68 per electron mass

Polymorph S29 at 1800 K, from its state S52 alone, its lowest in free energy:
volume: 23.33 Å³/atom
r²SCAN+rVV10 gap: 1.145 eV
r²SCAN+rVV10 direct gap: 1.153 eV
net moment: 0.021 μB/atom
mean inverse hole mass: 0.06 per electron mass
mean inverse electron mass: 0.68 per electron mass

Polymorph S284, which is taken as one ordered structure, from its state S284-a:
volume: 21.56 Å³/atom
r²SCAN+rVV10 gap: 1.386 eV
r²SCAN+rVV10 direct gap: 1.402 eV
net moment: 0.021 μB/atom
mean inverse hole mass: 0.04 per electron mass
mean inverse electron mass: 0.28 per electron mass

Polymorph S67, which is taken as one ordered structure:
volume: 23.22 Å³/atom
r²SCAN+rVV10 gap: 1.286 eV
r²SCAN+rVV10 direct gap: 1.294 eV
net moment: 0.021 μB/atom
mean inverse hole mass: 0.03 per electron mass
mean inverse electron mass: 0.38 per electron mass

Polymorph S46, which is taken as one ordered structure:
volume: 22.93 Å³/atom
r²SCAN+rVV10 gap: 1.276 eV
r²SCAN+rVV10 direct gap: 1.288 eV
net moment: 0.021 μB/atom
mean inverse hole mass: 0.05 per electron mass
mean inverse electron mass: 0.16 per electron mass

Polymorph S199, which is taken as one ordered structure, from its state S254:
volume: 23.17 Å³/atom
r²SCAN+rVV10 gap: 1.393 eV
r²SCAN+rVV10 direct gap: 1.393 eV
net moment: 0.021 μB/atom
mean inverse hole mass: 0.02 per electron mass
mean inverse electron mass: 0.32 per electron mass

Polymorph S508, which is taken as one ordered structure:
volume: 21.43 Å³/atom
r²SCAN+rVV10 gap: 1.145 eV
r²SCAN+rVV10 direct gap: 1.162 eV
net moment: 0.021 μB/atom
mean inverse hole mass: 0.02 per electron mass
mean inverse electron mass: 0.59 per electron mass

Polymorph S558, which is taken as one ordered structure:
volume: 22.87 Å³/atom
r²SCAN+rVV10 gap: 0.998 eV
r²SCAN+rVV10 direct gap: 0.998 eV
net moment: 0.062 μB/atom
mean inverse hole mass: 0.01 per electron mass
mean inverse electron mass: 0.04 per electron mass

Polymorph S583, which is taken as one ordered structure:
volume: 22.87 Å³/atom
r²SCAN+rVV10 gap: 1.087 eV
r²SCAN+rVV10 direct gap: 1.088 eV
net moment: 0.062 μB/atom
mean inverse hole mass: 0.01 per electron mass
mean inverse electron mass: 0.06 per electron mass

Polymorph S733, which is taken as one ordered structure:
volume: 22.72 Å³/atom
r²SCAN+rVV10 gap: 0.922 eV
r²SCAN+rVV10 direct gap: 0.922 eV
net moment: 0.062 μB/atom
mean inverse hole mass: 0.01 per electron mass
mean inverse electron mass: 0.06 per electron mass

Polymorph S1347, which is taken as one ordered structure:
volume: 23.07 Å³/atom
r²SCAN+rVV10 gap: 1.356 eV
r²SCAN+rVV10 direct gap: 1.357 eV
net moment: 0.062 μB/atom
mean inverse hole mass: 0.01 per electron mass
mean inverse electron mass: 0.07 per electron mass

The average r²SCAN+rVV10 gap of polymorph F2 at 300 K, as each ordering's share times its value:
F2-1: 0.6429 × 1.493 = 0.9601
F2-2: 0.3571 × 1.524 = 0.5443
The sum is 1.5044 over shares of 1.0000, which gives 1.504 eV.

The average r²SCAN+rVV10 gap of polymorph F2 at 900 K, as each ordering's share times its value:
F2-1: 0.5489 × 1.493 = 0.8197
F2-2: 0.4511 × 1.524 = 0.6875
The sum is 1.5072 over shares of 1.0000, which gives 1.507 eV.

The average r²SCAN+rVV10 gap of polymorph F1 at 300 K, as each ordering's share times its value:
F1-1: 0.9370 × 1.259 = 1.1797
F1-2: 0.0630 × 1.464 = 0.0922
The sum is 1.2718 over shares of 1.0000, which gives 1.272 eV.

The average r²SCAN+rVV10 gap of polymorph F1 at 900 K, as each ordering's share times its value:
F1-1: 0.7108 × 1.259 = 0.8949
F1-2: 0.2892 × 1.464 = 0.4233
The sum is 1.3182 over shares of 1.0000, which gives 1.318 eV.

The average r²SCAN+rVV10 gap of polymorph F3 at 300 K, as each ordering's share times its value:
F3-1: 0.6377 × 1.062 = 0.6770
F3-2: 0.3618 × 1.194 = 0.4318
F3-4: 0.0005 × 1.053 = 0.0006
The sum is 1.1094 over shares of 1.0000, which gives 1.109 eV.

The average r²SCAN+rVV10 gap of polymorph F3 at 900 K, as each ordering's share times its value:
F3-1: 0.4857 × 1.062 = 0.5157
F3-2: 0.4021 × 1.194 = 0.4799
F3-4: 0.1122 × 1.053 = 0.1182
The sum is 1.1138 over shares of 1.0000, which gives 1.114 eV.

The mean density of states of polymorph F2 at 300 K, per eV and atom, every 0.2 eV from -8 eV, with each ordering's valence top or Fermi level at 0:
0.05 0.14 0.02 0.00 0.00 0.00 0.00 0.00 0.00 0.02 0.14 0.05 0.11 0.09 0.00 0.00 0.00 0.00 0.00 0.00 0.01 0.22 0.65 0.51 0.25 0.02 0.01 0.25 0.44 0.38 0.38 0.10 0.07 0.27 0.55 0.76 0.75 0.42 0.10 0.08 0.12 0.01 0.00 0.00 0.00 0.00 0.00 0.04 0.06 0.01 0.14 0.25 0.28 0.38 0.43 0.36 0.44 0.55 0.61 0.65 0.65 0.70 0.67 0.65 0.67 0.68 0.67 0.69 0.67 0.63

The mean density of states of polymorph F2 at 900 K, per eV and atom, every 0.2 eV from -8 eV, with each ordering's valence top or Fermi level at 0:
0.04 0.14 0.03 0.00 0.00 0.00 0.00 0.00 0.00 0.02 0.13 0.06 0.10 0.10 0.00 0.00 0.00 0.00 0.00 0.00 0.01 0.20 0.64 0.53 0.27 0.02 0.01 0.23 0.44 0.38 0.38 0.11 0.06 0.26 0.54 0.75 0.75 0.43 0.12 0.08 0.12 0.01 0.00 0.00 0.00 0.00 0.00 0.04 0.06 0.01 0.13 0.25 0.27 0.38 0.42 0.36 0.43 0.54 0.61 0.65 0.65 0.69 0.67 0.65 0.67 0.68 0.67 0.68 0.67 0.63

The mean density of states of polymorph F1 at 300 K, per eV and atom, every 0.2 eV from -8 eV, with each ordering's valence top or Fermi level at 0:
0.00 0.00 0.00 0.00 0.00 0.00 0.00 0.00 0.11 0.08 0.00 0.01 0.05 0.14 0.02 0.01 0.18 0.39 0.03 0.10 0.26 0.25 0.04 0.18 0.25 0.28 0.40 0.31 0.35 0.58 0.65 0.66 0.32 0.11 0.29 0.29 0.17 0.03 0.00 0.05 0.18 0.02 0.00 0.00 0.00 0.00 0.07 0.18 0.27 0.39 0.45 0.48 0.43 0.43 0.54 0.58 0.62 0.62 0.63 0.69 0.70 0.67 0.68 0.66 0.67 0.65

The mean density of states of polymorph F1 at 900 K, per eV and atom, every 0.2 eV from -8 eV, with each ordering's valence top or Fermi level at 0:
0.00 0.00 0.00 0.00 0.00 0.00 0.00 0.00 0.08 0.06 0.00 0.04 0.05 0.10 0.03 0.04 0.13 0.29 0.03 0.19 0.23 0.20 0.08 0.20 0.21 0.22 0.37 0.33 0.33 0.49 0.62 0.63 0.38 0.24 0.34 0.24 0.16 0.03 0.00 0.13 0.24 0.02 0.00 0.00 0.00 0.00 0.05 0.15 0.22 0.33 0.39 0.44 0.43 0.45 0.53 0.54 0.59 0.60 0.63 0.68 0.68 0.67 0.69 0.66 0.67 0.65

The mean density of states of polymorph F3 at 300 K, per eV and atom, every 0.2 eV from -8 eV, with each ordering's valence top or Fermi level at 0:
0.00 0.00 0.00 0.00 0.00 0.00 0.00 0.00 0.00 0.00 0.00 0.07 0.17 0.16 0.04 0.34 0.26 0.14 0.07 0.00 0.00 0.00 0.03 0.44 0.56 0.44 0.50 0.62 0.51 0.40 0.55 0.34 0.08 0.00 0.00 0.03 0.39 0.31 0.10 0.03 0.17 0.02 0.00 0.00 0.00 0.07 0.36 0.40 0.19 0.34 0.47 0.51 0.45 0.44 0.49 0.59 0.67 0.71 0.67 0.68 0.69 0.67 0.64 0.62 0.65 0.65 0.64 0.66

The mean density of states of polymorph F3 at 900 K, per eV and atom, every 0.2 eV from -8 eV, with each ordering's valence top or Fermi level at 0:
0.00 0.00 0.00 0.00 0.00 0.00 0.00 0.00 0.00 0.00 0.00 0.06 0.17 0.17 0.04 0.34 0.26 0.13 0.08 0.00 0.00 0.00 0.03 0.41 0.58 0.43 0.50 0.62 0.53 0.40 0.52 0.36 0.09 0.01 0.00 0.02 0.36 0.34 0.11 0.03 0.17 0.02 0.00 0.00 0.00 0.07 0.34 0.41 0.20 0.33 0.46 0.50 0.46 0.44 0.49 0.59 0.67 0.71 0.68 0.68 0.68 0.67 0.64 0.62 0.65 0.64 0.62 0.63

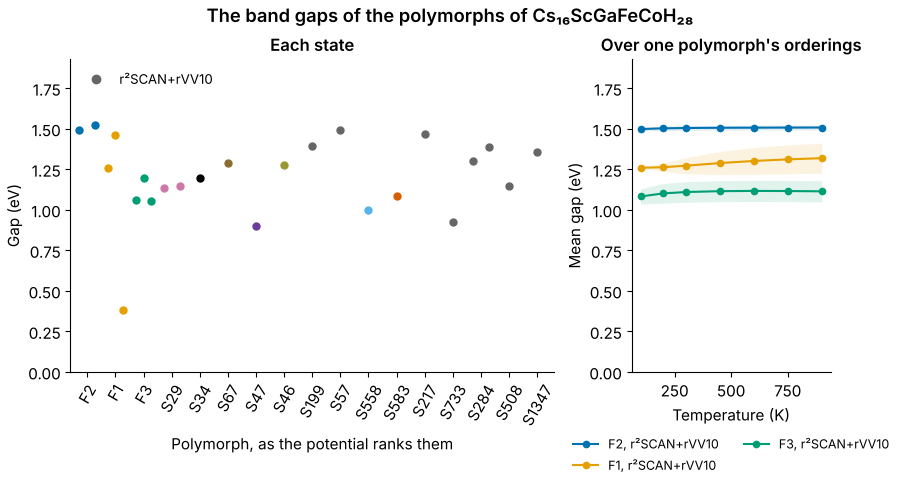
Left, the gaps of each polymorph's states that have DFT; in r²SCAN+rVV10 F2 has 1.49 to 1.52 eV. Right, each polymorph with shared sites averaged over its own static orderings alone, with their spread shaded. In r²SCAN+rVV10 F2 has 1.50 eV at 300 K and 1.51 at 900 K; F1 has 1.27 eV at 300 K and 1.32 at 900 K; F3 has 1.11 eV at 300 K and 1.11 at 900 K.

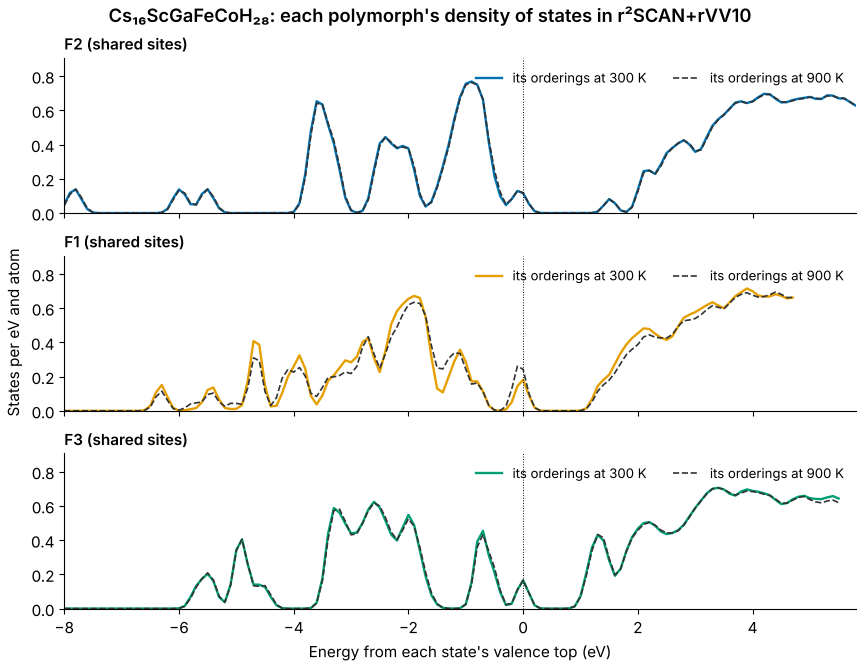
The density of states of F2, F1 and F3, the lowest 3 polymorphs in the potential at 300 K that have DFT. F2, F1 and F3 are each averaged over its own static orderings, as weighted at 300 and 900 K. Each state's valence top is put at 0, and each is smeared by 0.1 eV.
